# Inelastic neutron scattering: Al2ZnW3O13, polymorph F2

The nominal charges in Al2ZnW3O13 are Al +3, Zn +2, W +6 and O -2.

The phonons here are calculated in the learned interatomic potential that was used for the structure search.

A neutron that creates a phonon loses that phonon's energy, so the scattering at each momentum transfer Q maps the spectrum. For one mode of angular frequency ω and eigenvector e, the strength is |Σ b·exp(−Q·U·Q/2)·(Q·e)/√m|²·(n + 1)·ħ/(2ω). Σ runs over the primitive cell's N atoms, b is the natural element's coherent scattering length in pymatgen's table, U the atom's mean square displacement, m its mass and n the mode's occupation. The dynamical matrix is taken at Q with the atoms' positions in its phases, so e already holds the phase factor through which the atoms interfere. S(Q, E) is the sum of the strengths in an energy bin, averaged over the directions of Q, and divided by N and by the bin's width. Modes under 0.1 THz are left out.

Polymorph F2's values are those of ordering F2-1 (P1, 38 atoms) alone. It stands for 100% of the weight at 300 K, which is its own and that of any other orderings that weren't calculated and are assigned to it. It is periodic, so disorder among the sites isn't included.

## Polymorph F2

The phonons are the learned potential's, from a supercell of 3344 atoms. In each of 40 shells of Q, 0.25 1/Å thick, 100 vectors were drawn at random. The table gives S(Q, E) in thousandths of fm² per meV and atom, averaged over ranges of Q in 1/Å. Empty rows are skipped. Below the optical modes the scattering comes from few of the vectors, and is the least sure. Warming fills the low modes, but its thermal factor also weakens every one-phonon line, so the warm spectrum can lie under the cold one at high energies.

| Energy (meV) | 20 K, Q 0 to 2 | 20 K, Q 2 to 4 | 20 K, Q 4 to 6 | 20 K, Q 6 to 8 | 20 K, Q 8 to 10 | 300 K, Q 2 to 10 |
| --- | --- | --- | --- | --- | --- | --- |
| 0.0 to 2.6 | 0.2 | 0.5 | 4.6 | 2.7 | 6.5 | 29.2 |
| 2.6 to 5.2 | 0.1 | 2.0 | 5.8 | 11.3 | 15.3 | 45.0 |
| 5.2 to 7.7 | 0.7 | 7.7 | 20.1 | 33.2 | 50.3 | 83.6 |
| 7.7 to 10.3 | 0.7 | 8.1 | 25.0 | 45.4 | 62.2 | 93.5 |
| 10.3 to 12.9 | 0.6 | 7.3 | 22.0 | 42.2 | 59.8 | 74.2 |
| 12.9 to 15.5 | 0.7 | 7.9 | 22.7 | 42.1 | 59.3 | 64.7 |
| 15.5 to 18.1 | 0.4 | 5.0 | 14.7 | 25.2 | 35.9 | 34.5 |
| 18.1 to 20.7 | 0.5 | 5.4 | 14.8 | 27.0 | 40.0 | 33.6 |
| 20.7 to 23.2 | 0.6 | 6.8 | 18.8 | 34.7 | 49.5 | 38.6 |
| 23.2 to 25.8 | 0.7 | 11.6 | 31.4 | 55.0 | 76.7 | 58.0 |
| 25.8 to 28.4 | 0.8 | 12.2 | 34.1 | 59.1 | 83.4 | 58.9 |
| 28.4 to 31.0 | 1.0 | 14.6 | 38.3 | 67.9 | 95.0 | 64.0 |
| 31.0 to 33.6 | 0.9 | 13.1 | 34.4 | 61.9 | 89.7 | 56.8 |
| 33.6 to 36.2 | 1.1 | 13.2 | 34.3 | 61.0 | 91.4 | 55.1 |
| 36.2 to 38.7 | 1.0 | 10.5 | 27.4 | 50.1 | 71.0 | 42.8 |
| 38.7 to 41.3 | 1.0 | 10.6 | 27.1 | 46.9 | 70.3 | 40.7 |
| 41.3 to 43.9 | 1.1 | 10.1 | 25.3 | 46.3 | 69.5 | 38.9 |
| 43.9 to 46.5 | 1.0 | 7.8 | 20.7 | 34.4 | 55.5 | 29.9 |
| 46.5 to 49.1 | 1.3 | 10.0 | 25.0 | 44.5 | 70.6 | 37.5 |
| 49.1 to 51.7 | 1.2 | 7.1 | 19.2 | 34.9 | 52.4 | 27.9 |
| 51.7 to 54.2 | 0.8 | 5.5 | 14.6 | 26.5 | 40.8 | 21.2 |
| 54.2 to 56.8 | 1.0 | 7.4 | 18.0 | 32.5 | 48.4 | 25.7 |
| 56.8 to 59.4 | 1.3 | 7.0 | 17.6 | 34.1 | 51.6 | 26.3 |
| 59.4 to 62.0 | 1.0 | 5.9 | 14.5 | 26.2 | 39.2 | 20.3 |
| 62.0 to 64.6 | 1.2 | 6.6 | 17.7 | 30.7 | 48.6 | 24.3 |
| 64.6 to 67.2 | 1.2 | 6.3 | 15.7 | 28.4 | 46.6 | 22.7 |
| 67.2 to 69.7 | 0.8 | 4.2 | 11.0 | 19.7 | 30.4 | 15.3 |
| 69.7 to 72.3 | 0.7 | 3.2 | 7.4 | 14.9 | 21.3 | 10.9 |
| 72.3 to 74.9 | 0.5 | 2.8 | 7.4 | 12.5 | 20.3 | 9.9 |
| 74.9 to 77.5 | 0.3 | 2.1 | 5.0 | 9.5 | 13.9 | 7.0 |
| 77.5 to 80.1 | 0.3 | 2.0 | 5.1 | 9.4 | 13.7 | 6.9 |
| 80.1 to 82.7 | 0.3 | 1.7 | 4.5 | 8.7 | 13.1 | 6.4 |
| 82.7 to 85.2 | 0.3 | 1.9 | 5.2 | 9.0 | 15.1 | 7.1 |
| 85.2 to 87.8 | 0.4 | 2.5 | 6.5 | 12.5 | 18.5 | 8.9 |
| 87.8 to 90.4 | 0.4 | 2.5 | 6.6 | 12.9 | 19.0 | 9.2 |
| 90.4 to 93.0 | 0.4 | 2.0 | 5.8 | 10.9 | 17.4 | 8.0 |
| 93.0 to 95.6 | 0.3 | 2.0 | 5.2 | 10.1 | 15.8 | 7.4 |
| 95.6 to 98.2 | 0.2 | 0.9 | 2.4 | 5.1 | 6.9 | 3.4 |
| 98.2 to 100.7 | 0.3 | 1.4 | 3.6 | 7.3 | 11.1 | 5.2 |
| 100.7 to 103.3 | 0.2 | 1.2 | 3.1 | 5.8 | 8.5 | 4.1 |
| 103.3 to 105.9 | 0.2 | 1.3 | 3.1 | 5.9 | 8.2 | 4.0 |
| 105.9 to 108.5 | 0.2 | 0.8 | 2.4 | 4.5 | 6.9 | 3.1 |
| 108.5 to 111.1 | 0.2 | 1.5 | 3.6 | 6.4 | 10.4 | 4.6 |
| 111.1 to 113.7 | 0.2 | 1.0 | 2.6 | 4.6 | 7.4 | 3.3 |
| 113.7 to 116.2 | 0.3 | 1.5 | 3.8 | 6.4 | 11.3 | 4.9 |
| 116.2 to 118.8 | 0.5 | 1.8 | 4.6 | 9.4 | 14.6 | 6.5 |
| 118.8 to 121.4 | 0.7 | 2.3 | 6.1 | 11.9 | 18.1 | 8.1 |
| 121.4 to 124.0 | 0.4 | 1.8 | 4.2 | 7.8 | 12.2 | 5.5 |
| 124.0 to 126.6 | 0.1 | 0.3 | 0.8 | 1.4 | 2.6 | 1.1 |
| 126.6 to 129.2 | 0.0 | 0.0 | 0.0 | 0.0 | 0.0 | 0.0 |

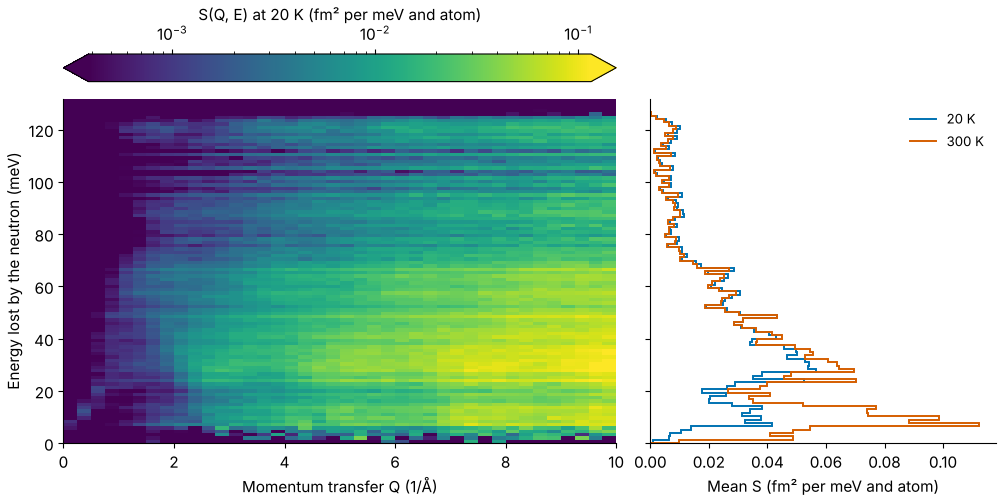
The coherent one-phonon scattering by a powder of F2 at 20 K (left, on a logarithmic scale), and its mean over Q from 2 to 10 1/Å at two temperatures (right). The speckle comes from sampling 100 vectors in each shell of Q.

These are the peaks of the mean spectrum at 20 K. A peak is a bin, 1.29 meV wide, that stands over three combined standard errors above the dip between it and any higher one. The search starts after the first bin that lies wholly above 0.1 THz, and at most the ten highest are listed.

| Energy (meV) | THz | S (fm² per meV and atom) | Standard error of S over ten batches of directions |
| --- | --- | --- | --- |
| 7.1 | 1.72 | 0.0416 | ±0.0008 |
| 13.6 | 3.28 | 0.0382 | ±0.0007 |
| 23.9 | 5.78 | 0.0524 | ±0.0007 |
| 27.8 | 6.71 | 0.0564 | ±0.0006 |
| 34.2 | 8.28 | 0.0502 | ±0.0007 |
| 40.7 | 9.84 | 0.0429 | ±0.0006 |
| 48.4 | 11.71 | 0.0434 | ±0.0004 |
| 57.5 | 13.90 | 0.0306 | ±0.0003 |
| 63.9 | 15.46 | 0.0266 | ±0.0003 |
| 66.5 | 16.08 | 0.0287 | ±0.0006 |

## Limits

As a test, six supercells were drawn from the harmonic phonons' own distribution of displacements, with zero-point motion. This is the rms force that the harmonic constants miss in them, as a share of the whole, at the first of 100, 300 and 600 K where it passes 40%. The test's supercell is smaller than the phonons', and has harmonic constants of its own. A large share need not shift an element's mean frequency much.

| T (K) | All atoms of F2 | O | Al | Zn | W |
| --- | --- | --- | --- | --- | --- |
| 600 | 36% | 34% | 35% | 76% | 26% |

The bars cover the sampling alone. Incoherent scattering, absorption, scattering by several phonons and the modes' widths are left out, as is which Q and E an instrument can reach. With the force constants interpolated between the supercell's own wave vectors, F2 has imaginary modes down to 0.15i THz, which are left out of any sum that meets them. At q = (−1/18, 1/18, −1/18) in the conventional cell's reciprocal axes, interpolation gives 0.15i THz, and a supercell that holds that wave vector gives 0.50 THz. So that mode is an artefact of the interpolation. For Zn in F2 76% of the rms force isn't harmonic at 600 K, so that element's motion is rough from there. No separate long-range electric term is added to the phonons, so the splitting of longitudinal from transverse optical modes is missing at Γ and rough near it.
